# Inelastic neutron scattering: Ba4SnW3O14, polymorph S5

The nominal charges in Ba4SnW3O14 are Ba +2, Sn +2, W +6 and O -2.

The phonons here are calculated in the learned interatomic potential that was used for the structure search.

A neutron that creates a phonon loses that phonon's energy, so the scattering at each momentum transfer Q maps the spectrum. For one mode of angular frequency ω and eigenvector e, the strength is |Σ b·exp(−Q·U·Q/2)·(Q·e)/√m|²·(n + 1)·ħ/(2ω). Σ runs over the primitive cell's N atoms, b is the natural element's coherent scattering length in pymatgen's table, U the atom's mean square displacement, m its mass and n the mode's occupation. The dynamical matrix is taken at Q with the atoms' positions in its phases, so e already holds the phase factor through which the atoms interfere. S(Q, E) is the sum of the strengths in an energy bin, averaged over the directions of Q, and divided by N and by the bin's width. Modes under 0.1 THz are left out.

## Polymorph S5

The phonons are the learned potential's, from a supercell of 2926 atoms. In each of 40 shells of Q, 0.25 1/Å thick, 100 vectors were drawn at random. The table gives S(Q, E) in thousandths of fm² per meV and atom, averaged over ranges of Q in 1/Å. Empty rows are skipped. Below the optical modes the scattering comes from few of the vectors, and is the least sure. Warming fills the low modes, but its thermal factor also weakens every one-phonon line, so the warm spectrum can lie under the cold one at high energies.

| Energy (meV) | 20 K, Q 0 to 2 | 20 K, Q 2 to 4 | 20 K, Q 4 to 6 | 20 K, Q 6 to 8 | 20 K, Q 8 to 10 | 300 K, Q 2 to 10 |
| --- | --- | --- | --- | --- | --- | --- |
| 0.0 to 2.6 | 0.2 | 1.9 | 7.9 | 21.4 | 23.8 | 89.5 |
| 2.6 to 5.2 | 0.9 | 14.1 | 37.1 | 77.9 | 105.7 | 234.3 |
| 5.2 to 7.8 | 1.8 | 24.3 | 74.1 | 113.4 | 177.4 | 269.6 |
| 7.8 to 10.4 | 1.8 | 24.8 | 68.5 | 116.8 | 167.7 | 203.2 |
| 10.4 to 13.0 | 1.8 | 20.1 | 52.0 | 94.2 | 136.0 | 131.6 |
| 13.0 to 15.6 | 1.8 | 19.3 | 50.3 | 87.6 | 126.0 | 106.3 |
| 15.6 to 18.2 | 1.5 | 15.9 | 42.2 | 71.2 | 105.5 | 76.6 |
| 18.2 to 20.8 | 1.0 | 9.4 | 24.1 | 44.4 | 62.4 | 42.5 |
| 20.8 to 23.4 | 1.4 | 15.0 | 40.6 | 69.0 | 99.1 | 63.0 |
| 23.4 to 26.0 | 0.8 | 12.8 | 33.1 | 58.1 | 83.3 | 48.4 |
| 26.0 to 28.6 | 0.9 | 14.0 | 36.2 | 63.8 | 89.0 | 49.4 |
| 28.6 to 31.2 | 1.2 | 12.5 | 33.8 | 53.8 | 81.2 | 42.0 |
| 31.2 to 33.8 | 1.2 | 12.7 | 30.1 | 53.8 | 80.1 | 39.3 |
| 33.8 to 36.4 | 1.3 | 11.4 | 29.4 | 51.4 | 70.6 | 35.1 |
| 36.4 to 39.0 | 1.5 | 11.5 | 29.2 | 50.9 | 73.8 | 33.4 |
| 39.0 to 41.7 | 1.5 | 9.5 | 22.3 | 43.8 | 61.9 | 27.0 |
| 41.7 to 44.3 | 1.7 | 11.1 | 27.2 | 49.7 | 69.2 | 30.7 |
| 44.3 to 46.9 | 1.3 | 7.7 | 19.4 | 35.9 | 52.3 | 22.5 |
| 46.9 to 49.5 | 1.7 | 9.1 | 21.8 | 39.8 | 57.2 | 24.6 |
| 49.5 to 52.1 | 2.3 | 11.4 | 28.1 | 50.3 | 72.6 | 31.1 |
| 52.1 to 54.7 | 2.0 | 7.4 | 20.1 | 35.1 | 53.7 | 21.4 |
| 54.7 to 57.3 | 0.8 | 3.3 | 8.2 | 15.1 | 21.9 | 8.8 |
| 57.3 to 59.9 | 0.9 | 3.9 | 9.3 | 17.6 | 24.2 | 10.1 |
| 65.1 to 67.7 | 0.5 | 2.9 | 7.0 | 13.9 | 20.8 | 8.1 |
| 67.7 to 70.3 | 0.5 | 3.5 | 9.1 | 15.3 | 22.8 | 9.4 |
| 70.3 to 72.9 | 0.0 | 0.2 | 0.4 | 0.6 | 1.0 | 0.4 |
| 75.5 to 78.1 | 0.0 | 0.1 | 0.2 | 0.3 | 0.6 | 0.2 |
| 78.1 to 80.7 | 0.7 | 3.8 | 9.6 | 18.4 | 24.7 | 10.4 |
| 80.7 to 83.3 | 0.3 | 2.0 | 5.0 | 8.8 | 14.5 | 5.6 |
| 83.3 to 85.9 | 0.2 | 0.9 | 2.5 | 4.6 | 6.5 | 2.7 |
| 85.9 to 88.5 | 0.2 | 1.1 | 2.4 | 4.1 | 6.8 | 2.6 |
| 88.5 to 91.1 | 0.4 | 3.3 | 8.7 | 15.6 | 22.6 | 9.1 |
| 91.1 to 93.7 | 0.5 | 3.4 | 9.5 | 16.1 | 25.8 | 10.0 |
| 93.7 to 96.3 | 0.3 | 2.4 | 6.4 | 11.1 | 16.6 | 6.8 |
| 96.3 to 98.9 | 0.3 | 3.2 | 8.1 | 14.4 | 23.3 | 9.0 |
| 98.9 to 101.5 | 0.2 | 1.4 | 3.7 | 6.0 | 9.9 | 3.8 |
| 101.5 to 104.1 | 0.0 | 0.1 | 0.2 | 0.6 | 0.8 | 0.3 |
| 104.1 to 106.7 | 0.0 | 0.0 | 0.1 | 0.2 | 0.1 | 0.1 |
| 106.7 to 109.3 | 0.6 | 2.3 | 5.6 | 10.8 | 16.7 | 6.4 |
| 109.3 to 111.9 | 1.0 | 3.0 | 8.0 | 15.6 | 23.5 | 9.0 |
| 111.9 to 114.5 | 0.2 | 0.6 | 1.5 | 3.1 | 5.2 | 1.9 |

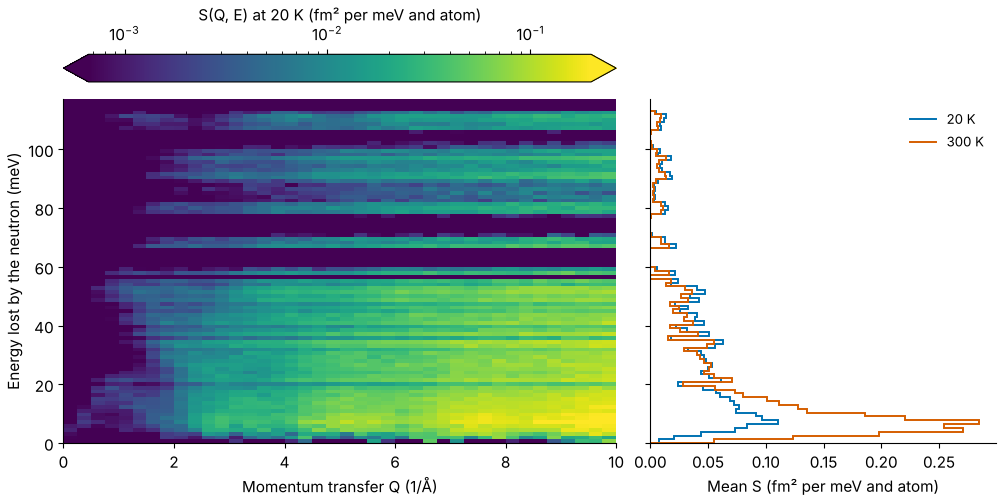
The coherent one-phonon scattering by a powder of S5 at 20 K (left, on a logarithmic scale), and its mean over Q from 2 to 10 1/Å at two temperatures (right). The speckle comes from sampling 100 vectors in each shell of Q.

These are the peaks of the mean spectrum at 20 K. A peak is a bin, 1.30 meV wide, that stands over three combined standard errors above the dip between it and any higher one. The search starts after the first bin that lies wholly above 0.1 THz, and at most the ten highest are listed.

| Energy (meV) | THz | S (fm² per meV and atom) | Standard error of S over ten batches of directions |
| --- | --- | --- | --- |
| 7.2 | 1.73 | 0.1106 | ±0.0034 |
| 21.5 | 5.19 | 0.0607 | ±0.0008 |
| 26.7 | 6.45 | 0.0536 | ±0.0013 |
| 34.5 | 8.34 | 0.0632 | ±0.0006 |
| 37.1 | 8.97 | 0.0509 | ±0.0010 |
| 41.0 | 9.91 | 0.0467 | ±0.0010 |
| 46.2 | 11.17 | 0.0322 | ±0.0008 |
| 48.8 | 11.80 | 0.0424 | ±0.0009 |
| 51.4 | 12.43 | 0.0471 | ±0.0012 |
| 55.3 | 13.38 | 0.0242 | ±0.0007 |

## Limits

As a test, six supercells were drawn from the harmonic phonons' own distribution of displacements, with zero-point motion. This is the rms force that the harmonic constants miss in them, as a share of the whole, at the first of 100, 300 and 600 K where it passes 40%. The test's supercell is smaller than the phonons', and has harmonic constants of its own. A large share need not shift an element's mean frequency much.

| T (K) | All atoms of S5 | O | Sn | Ba | W |
| --- | --- | --- | --- | --- | --- |
| 600 | 33% | 35% | 34% | 42% | 28% |

The bars cover the sampling alone. Incoherent scattering, absorption, scattering by several phonons and the modes' widths are left out, as is which Q and E an instrument can reach. For Ba in S5 42% of the rms force isn't harmonic at 600 K, so that element's motion is rough from there. No separate long-range electric term is added to the phonons, so the splitting of longitudinal from transverse optical modes is missing at Γ and rough near it.
